# Phonon polaritons: ZrTa2In3F23, polymorph F2

The nominal charges in ZrTa2In3F23 are Zr +4, Ta +5, In +3 and F -1.

The state of this polymorph that was run is F2-1.

The modes are from r²SCAN+rVV10, and the response to a field from r²SCAN, in our DFT code.

Light and a polar vibration of the same frequency mix into a phonon polariton. Its wave vector is k = 2πν√ε(ν), where ε(ν) is ε∞ plus each mode's S/(ν₀² − ν²). The strengths S follow from the Born charges and the modes, and are printed in the log of the infrared spectrum.

With ε∞ of 2.313, 2.332 and 2.315 along x, y and z, and without damping, these give the following. A dash marks a negative permittivity, at which no wave travels. Only the diagonal is used, which is approximate in a crystal of this low symmetry.

| cm⁻¹ | ε xx | ε yy | ε zz | k/2π along x, y, z's fields (cm⁻¹) |
| --- | --- | --- | --- | --- |
| 10.4 | 6.49 | 6.73 | 6.32 | 27 27 26 |
| 20.4 | 6.58 | 6.81 | 6.40 | 52 53 52 |
| 30.4 | 6.75 | 6.99 | 6.61 | 79 80 78 |
| 40.4 | 7.16 | 7.64 | 6.41 | 108 112 102 |
| 50.4 | 7.13 | 7.79 | 6.92 | 135 141 133 |
| 60.4 | 5.60 | -1.50 | -1.78 | 143 – – |
| 70.4 | 14.92 | 6.18 | 3.46 | 272 175 131 |
| 80.4 | 6.03 | 8.31 | 5.11 | 198 232 182 |
| 90.4 | 10.32 | 7.13 | 5.86 | 290 241 219 |
| 100.4 | 5.57 | 8.40 | 6.75 | 237 291 261 |
| 110.4 | 6.78 | 7.60 | 7.06 | 287 304 293 |
| 120.4 | 5.07 | 21.60 | 11.89 | 271 560 415 |
| 130.4 | 5.53 | 8.49 | 8.36 | 307 380 377 |
| 140.4 | 5.52 | 7.25 | -9.81 | 330 378 – |
| 150.4 | -38.45 | 5.45 | 22.24 | – 351 709 |
| 160.4 | 10.22 | 17.12 | 11.83 | 513 664 552 |
| 170.4 | 5.06 | -17.80 | 5.19 | 383 – 388 |
| 180.4 | 13.99 | 10.08 | 8.12 | 675 573 514 |
| 190.4 | 10.01 | 17.34 | 8.65 | 602 793 560 |
| 200.4 | -1.98 | -8.33 | -3.60 | – – – |
| 210.4 | 8.18 | 7.73 | 4.41 | 602 585 442 |
| 220.4 | 5.21 | -9.48 | 2.97 | 503 – 380 |
| 230.4 | 3.39 | -0.47 | -6.77 | 424 – – |
| 240.4 | -25.73 | -2.10 | 2.68 | – – 393 |
| 250.4 | -0.92 | 3.84 | -1.66 | – 491 – |
| 260.4 | -6.87 | -13.32 | 0.02 | – – 33 |
| 270.4 | 5.30 | 4.23 | 0.39 | 622 556 169 |
| 280.4 | 0.32 | 0.89 | -2.82 | 159 265 – |
| 290.4 | 5.94 | 12.02 | 1.33 | 708 1007 336 |
| 300.4 | 449.42 | 215.82 | 64.06 | 6368 4413 2404 |
| 310.4 | -0.71 | -1.25 | -0.70 | – – – |
| 320.4 | 1.63 | 1.66 | 3.35 | 409 412 587 |
| 330.4 | -2.56 | 1.86 | 0.88 | – 451 309 |
| 340.4 | 1.89 | 2.47 | -0.29 | 469 535 – |
| 350.4 | 3.23 | 2.66 | 2.09 | 630 571 506 |
| 360.4 | 2.29 | 1.92 | 2.20 | 545 499 535 |
| 370.4 | 3.39 | 4.06 | 3.33 | 682 747 676 |
| 380.4 | 11.88 | 4.11 | 5.82 | 1311 771 918 |
| 390.4 | 2.70 | 3.26 | 3.32 | 641 705 711 |
| 400.4 | 3.68 | 3.88 | 4.64 | 769 788 862 |
| 410.4 | 4.08 | 4.28 | 2.61 | 829 849 663 |
| 420.4 | 5.72 | 5.81 | 5.08 | 1006 1014 948 |
| 430.4 | 13.86 | 16.34 | 5.87 | 1602 1740 1043 |
| 440.4 | 4.79 | 3.98 | 3.49 | 964 879 823 |
| 450.4 | 4.27 | 5.41 | 3.98 | 930 1048 899 |
| 460.4 | -15.04 | -5.88 | -3.65 | – – – |
| 470.4 | 9.94 | 19.74 | 6.72 | 1483 2090 1220 |
| 480.4 | 10.66 | 15.25 | 9.82 | 1568 1876 1506 |
| 490.4 | 12.24 | 16.84 | 23.23 | 1715 2012 2364 |
| 500.4 | 14.03 | -4.88 | 1.26 | 1875 – 562 |
| 510.4 | -39.84 | 2.18 | 5.43 | – 754 1190 |
| 520.4 | -5.16 | 2.84 | 15.27 | – 877 2034 |
| 530.4 | 2.41 | 6.68 | 1.93 | 823 1371 737 |
| 540.4 | -5.34 | -30.74 | 5.96 | – – 1320 |
| 550.4 | -2.38 | -5.38 | -15.94 | – – – |
| 560.4 | -1.13 | -2.63 | -6.07 | – – – |
| 570.4 | -0.32 | -1.00 | -2.58 | – – – |
| 580.4 | 0.23 | -0.08 | -0.41 | 279 – – |
| 590.4 | 0.75 | 0.38 | -5.91 | 512 364 – |
| 600.4 | 0.75 | -0.15 | -1.38 | 521 – – |
| 610.4 | 1.35 | -1.46 | -1.06 | 709 – – |
| 620.4 | 1.01 | -0.08 | -0.38 | 624 – – |
| 630.4 | 3.40 | 0.33 | -0.30 | 1162 360 – |
| 640.4 | 0.46 | 3.08 | 0.31 | 433 1123 355 |
| 650.4 | 0.43 | 1.54 | 0.60 | 429 807 503 |
| 660.4 | 1.32 | 1.69 | 0.72 | 759 858 561 |
| 670.4 | 3.23 | 7.76 | 1.02 | 1205 1868 677 |
| 680.4 | 3.96 | 5.60 | 1.39 | 1355 1610 804 |
| 690.4 | -3.74 | -2.59 | 0.49 | – – 482 |
| 700.4 | -0.76 | -0.28 | 1.14 | – – 746 |
| 710.4 | 1.18 | 0.29 | 5.52 | 771 382 1669 |
| 720.4 | 0.50 | 0.58 | 0.76 | 509 549 628 |
| 730.4 | 0.76 | 0.78 | 1.31 | 637 647 837 |
| 740.4 | 0.96 | 0.86 | 2.39 | 726 688 1145 |
| 750.4 | 0.95 | 0.99 | 0.19 | 731 745 329 |
| 760.4 | 1.10 | 1.10 | 0.92 | 797 798 729 |
| 770.4 | 1.19 | 1.18 | 1.11 | 839 838 811 |
| 780.4 | 1.26 | 1.25 | 1.22 | 875 872 861 |
| 790.4 | 1.32 | 1.31 | 1.29 | 907 904 899 |
| 800.4 | 1.37 | 1.36 | 1.36 | 937 934 932 |
| 810.4 | 1.42 | 1.41 | 1.41 | 964 962 962 |
| 820.4 | 1.46 | 1.45 | 1.45 | 991 988 989 |
| 830.4 | 1.50 | 1.49 | 1.49 | 1016 1013 1014 |
| 840.4 | 1.53 | 1.52 | 1.53 | 1040 1037 1039 |
| 850.4 | 1.56 | 1.56 | 1.56 | 1063 1061 1062 |
| 860.4 | 1.59 | 1.59 | 1.59 | 1085 1084 1085 |
| 870.4 | 1.62 | 1.61 | 1.62 | 1107 1106 1107 |
| 880.4 | 1.64 | 1.64 | 1.64 | 1129 1127 1129 |
| 890.4 | 1.67 | 1.66 | 1.67 | 1150 1149 1150 |
| 900.4 | 1.69 | 1.69 | 1.69 | 1170 1169 1170 |
| 910.4 | 1.71 | 1.71 | 1.71 | 1191 1190 1191 |
| 920.4 | 1.73 | 1.73 | 1.73 | 1211 1210 1211 |
| 930.4 | 1.75 | 1.75 | 1.75 | 1230 1230 1230 |

Where some of the whole tensor's principal values are negative and others positive the crystal is hyperbolic, and guides light on cones. These are the ranges over which the number of negative values stays the same, leaving out those narrower than 3 cm⁻¹:

| From (cm⁻¹) | To (cm⁻¹) | Signs |
| --- | --- | --- |
| 169 | 172 | one principal value negative |
| 198 | 201 | two negative |
| 235 | 240 | one principal value negative |
| 247 | 251 | two negative |
| 280 | 284 | one principal value negative |
| 326 | 329 | one principal value negative |
| 432 | 435 | one principal value negative |
| 473 | 478 | one principal value negative |
| 482 | 487 | one principal value negative |
| 493 | 497 | one principal value negative |
| 497 | 500 | two negative |
| 500 | 504 | one principal value negative |
| 505 | 509 | one principal value negative |
| 510 | 513 | one principal value negative |
| 516 | 524 | one principal value negative |
| 535 | 539 | one principal value negative |
| 539 | 545 | two negative |
| 546 | 554 | all three negative |
| 556 | 572 | all three negative |
| 572 | 581 | two negative |
| 581 | 585 | one principal value negative |
| 588 | 597 | one principal value negative |
| 597 | 601 | two negative |
| 602 | 610 | one principal value negative |
| 611 | 617 | one principal value negative |
| 619 | 627 | one principal value negative |
| 638 | 642 | one principal value negative |
| 643 | 650 | one principal value negative |
| 672 | 675 | one principal value negative |
| 683 | 688 | one principal value negative |
| 688 | 692 | two negative |
| 694 | 704 | two negative |
| 711 | 714 | one principal value negative |

A flat face binds a surface polariton near where ε rises through −1, and a small sphere resonates where it rises through −2. Taking each axis as if it were isotropic, and leaving out crossings that lie within 1 cm⁻¹ of a mode with strength along that axis:

| Axis | ε = −1 (cm⁻¹) | ε = −2 (cm⁻¹) |
| --- | --- | --- |
| x | 116, 152, 201, 218, 237, 250, 273, 295, 303, 315, 331, 383, 433, 474, 489, 494, 508, 512, 527, 562, 639, 645, 684, 692, 699 | 200, 218, 237, 250, 269, 295, 303, 315, 383, 433, 474, 489, 494, 508, 512, 544, 552, 638, 644, 684, 691, 697 |
| y | 187, 223, 235, 255, 262, 297, 434, 476, 485, 495, 503, 506, 516, 544, 570, 599, 645, 674 | 187, 205, 255, 261, 269, 296, 434, 475, 485, 495, 502, 506, 515, 544, 554, 563, 598, 644, 673, 687, 691 |
| z | 201, 205, 209, 223, 236, 251, 290, 294, 327, 340, 408, 424, 499, 529, 578, 604, 745, 748 | 201, 205, 209, 235, 250, 269, 290, 327, 339, 407, 499, 528, 573 |

With a break of under 0.5 cm⁻¹ taken as none, the widest band in which ε is under −1 is 513.3–526.9 cm⁻¹ along x, 555.6–570.4 cm⁻¹ along y and 555.6–578.0 cm⁻¹ along z. Such a band can end within 1 cm⁻¹ of a mode, and so at a crossing that the table leaves out.

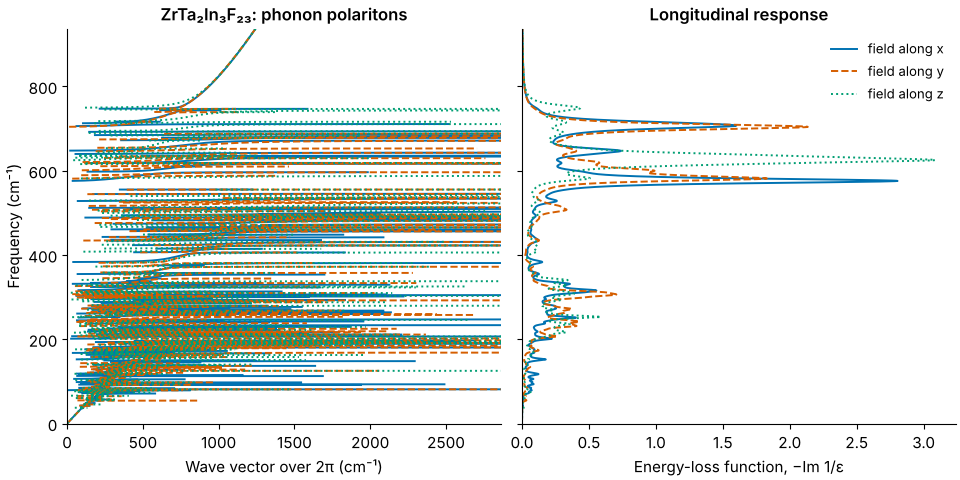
Left: the dispersion of light in polymorph F2 of ZrTa2In3F23, without damping, for a field along each Cartesian axis. No wave travels where a curve is missing. Right: the energy-loss function with the assumed widths, which peaks at the longitudinal frequencies.

The widest ranges over which it is hyperbolic without a break, on a grid with steps of 0.16 cm⁻¹, are 588–627, 683–706 and 491–509 cm⁻¹.
